# The search for the structures of Sr3V5F26

The nominal charges in Sr3V5F26 are Sr +2, V +4 and F -1. A search relaxed 27271 starts, in cells of up to 34 atoms, and found 2994 distinct states, numbered from the lowest. These energies come from a learned interatomic potential, not from DFT, and are for static structures at zero pressure. They are in meV per atom above the lowest state. A structure is given by its space group, its conventional cell in Å and degrees, and one atom of each site, with its Wyckoff position and fractional coordinates. Wave vectors and meshes refer to the primitive cell that was calculated, which isn't always the one printed. An atom's neighbours are those within 1.2 times the distance of its nearest, with each distance scaled by the two atoms' covalent radii, and any within the sum of those radii.

## The course of the search

Of the states, 16 lie within 5 meV/atom of the lowest, 78 within 10, 717 within 25, 1854 within 50 and 2657 within 100. After the first search, 3 more lineages each began from starts of their own, and then all were merged. Before the merger the first search ended at 0.0 meV/atom, and the others at +1.7, +6.3 and +3.8. No start reached the lowest state directly: it came from changing or reordering another, so a lower state may well exist. Within 50 meV/atom of it, starts reached 1854 states, 1392 of them only once and 137 twice. By the Chao1 estimate about 7015 more in that range were missed.

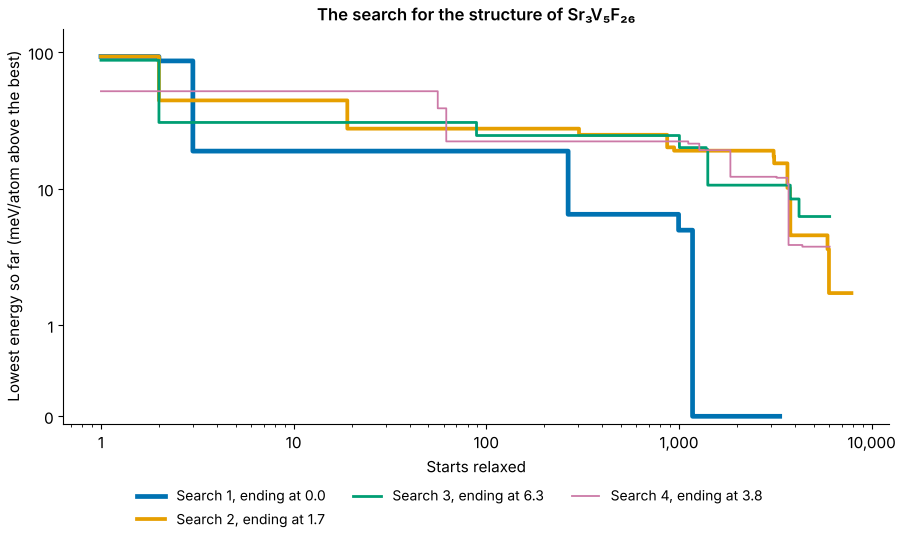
The lowest energy against the number of starts in 4 independent searches, which ended at 0.0, 1.7, 6.3 and 3.8 meV/atom above the lowest state. They were then merged, and 3,960 more starts, not shown, found nothing lower. The energy axis is linear up to 1 meV/atom and logarithmic above.

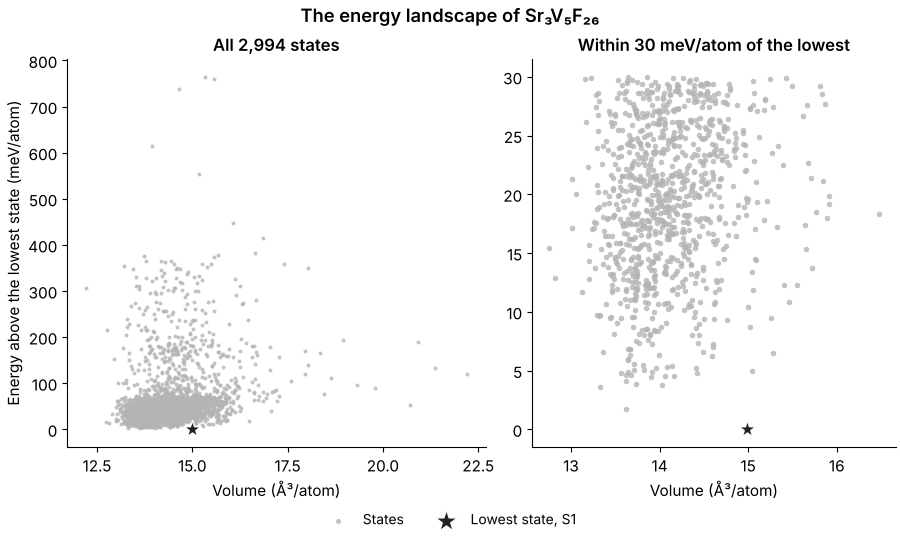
The energy and volume of the 2,994 states that the search relaxed fully, of which 938 lie within 30 meV/atom of the lowest. The lowest, S1, has space group Cm and 14.99 Å³/atom. Only the lower starts were followed to the end, so high states are under-counted.

## The low-lying structures

S1, with 34 atoms in the cell that was calculated:
Cm; a 9.990, b 19.681, c 5.184, α 90.0, β 90.6, γ 90.0
Sr 2a 0.342 0.000 0.065
Sr 4b 0.061 0.839 0.163
V 4b 0.965 0.636 0.462
V 2a 0.062 0.000 0.661
V 4b 0.268 0.720 0.674
F 4b 0.708 0.750 0.975
F 4b 0.384 0.663 0.847
F 4b 0.530 0.932 0.274
F 4b 0.142 0.934 0.893
F 4b 0.899 0.709 0.688
F 4b 0.926 0.583 0.729
F 4b 0.803 0.620 0.296
F 4b 0.650 0.718 0.532
F 4b 0.339 0.695 0.379
F 4b 0.503 0.800 0.243
F 4b 0.637 0.849 0.638
F 2a 0.920 0.000 0.843
F 4b 0.509 0.567 0.437
F 2a 0.227 0.000 0.506
Sr has 8 or 9 F at 2.38–2.82 Å; V has 6 F at 1.71–1.98 Å.
Volume 14.99 Å³/atom. Energy 0.0 meV/atom.
By those neighbours, the Sr polyhedra share edges with one another and form isolated groups; the V polyhedra share corners with one another and form isolated groups and chains. All the bonds between cations and anions together form a three-dimensional network.

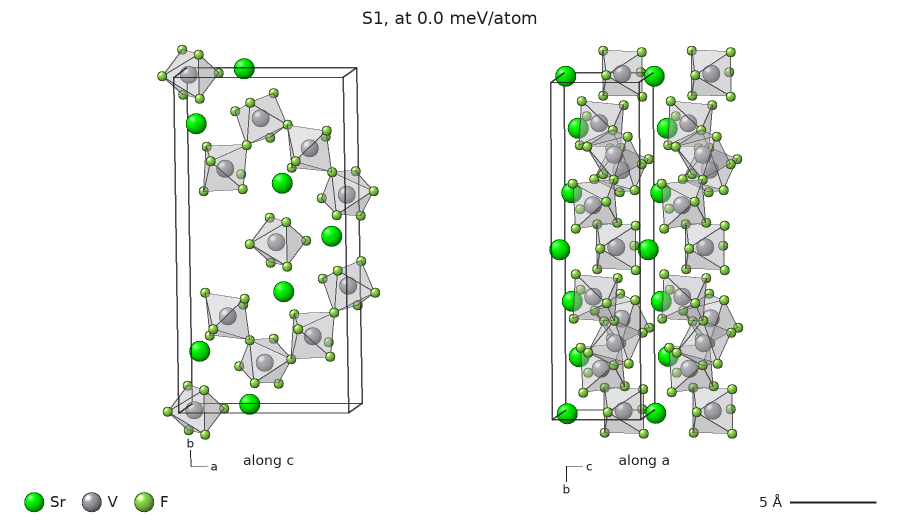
S1, at 0.0 meV/atom, seen along c (left) and along a (right), with its conventional cell outlined. Polyhedra are drawn round V, and the bonds of Sr are left out.

S2, with 34 atoms in the cell that was calculated:
P1; a 5.206, b 8.885, c 10.987, α 67.6, β 84.6, γ 80.6
Sr 0.071 0.264 0.533
Sr 0.934 0.500 0.877
Sr 0.969 0.035 0.160
V 0.326 0.865 0.870
V 0.507 0.346 0.213
V 0.673 0.888 0.548
V 0.497 0.262 0.827
V 0.528 0.653 0.351
F 0.276 0.220 0.970
F 0.592 0.720 0.944
F 0.694 0.820 0.228
F 0.388 0.031 0.491
F 0.185 0.896 0.017
F 0.686 0.303 0.680
F 0.892 0.711 0.638
F 0.191 0.335 0.732
F 0.779 0.210 0.933
F 0.347 0.455 0.065
F 0.871 0.951 0.400
F 0.468 0.820 0.714
F 0.694 0.272 0.355
F 0.098 0.727 0.885
F 0.133 0.035 0.758
F 0.227 0.777 0.298
F 0.544 0.036 0.849
F 0.482 0.474 0.818
F 0.199 0.334 0.306
F 0.362 0.483 0.466
F 0.802 0.029 0.600
F 0.831 0.539 0.411
F 0.520 0.745 0.485
F 0.830 0.346 0.111
F 0.498 0.144 0.207
F 0.532 0.563 0.220
Sr has 8 F at 2.35–2.71 Å; V has 6 F at 1.75–1.98 Å.
Volume 13.62 Å³/atom. Energy +1.7 meV/atom.
By those neighbours, the Sr polyhedra share corners and faces with one another and form isolated groups; the V polyhedra share corners with one another and form isolated groups. All the bonds between cations and anions together form a three-dimensional network.

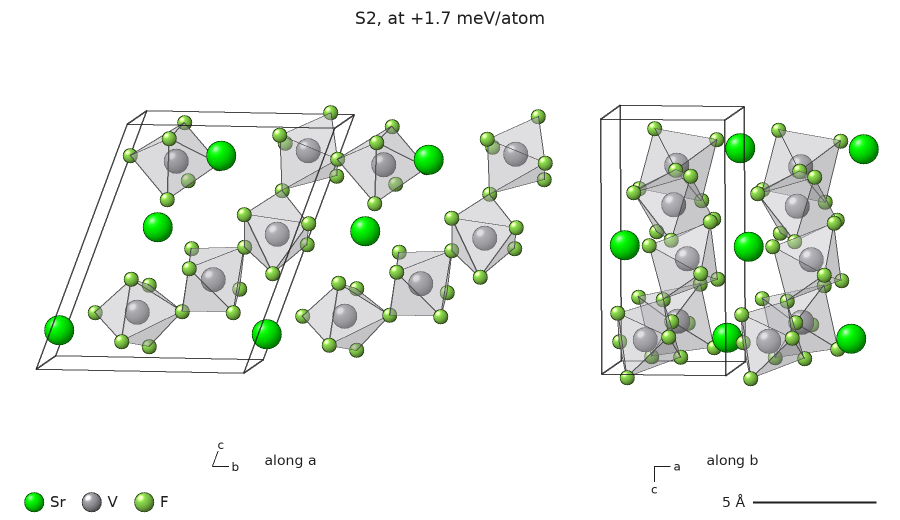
S2, at +1.7 meV/atom, seen along a (left) and along b (right), with its conventional cell outlined. Polyhedra are drawn round V, and the bonds of Sr are left out.

S3, with 34 atoms in the cell that was calculated:
P1; a 4.995, b 9.223, c 10.891, α 114.8, β 95.3, γ 90.4
Sr 0.070 0.145 0.721
Sr 0.042 0.655 0.450
Sr 0.053 0.937 0.090
V 0.521 0.292 0.118
V 0.547 0.401 0.588
V 0.014 0.554 0.063
V 0.570 0.836 0.768
V 0.543 0.967 0.400
F 0.427 0.883 0.922
F 0.338 0.183 0.190
F 0.218 0.991 0.323
F 0.798 0.665 0.999
F 0.716 0.398 0.029
F 0.683 0.036 0.792
F 0.913 0.659 0.230
F 0.895 0.818 0.847
F 0.231 0.861 0.683
F 0.844 0.483 0.560
F 0.280 0.701 0.093
F 0.244 0.448 0.158
F 0.246 0.324 0.618
F 0.706 0.422 0.272
F 0.779 0.146 0.079
F 0.688 0.939 0.250
F 0.321 0.188 0.958
F 0.675 0.758 0.601
F 0.624 0.199 0.452
F 0.877 0.945 0.488
F 0.130 0.420 0.911
F 0.426 0.042 0.565
F 0.443 0.766 0.371
F 0.477 0.610 0.723
F 0.729 0.338 0.711
F 0.349 0.459 0.464
Sr has 8 F at 2.41–2.68 Å; V has 6 F at 1.76–2.00 Å.
Volume 13.32 Å³/atom. Energy +3.6 meV/atom.
By those neighbours, the Sr polyhedra share edges with one another and form isolated groups; the V polyhedra share corners with one another and form isolated groups and chains. All the bonds between cations and anions together form a three-dimensional network.

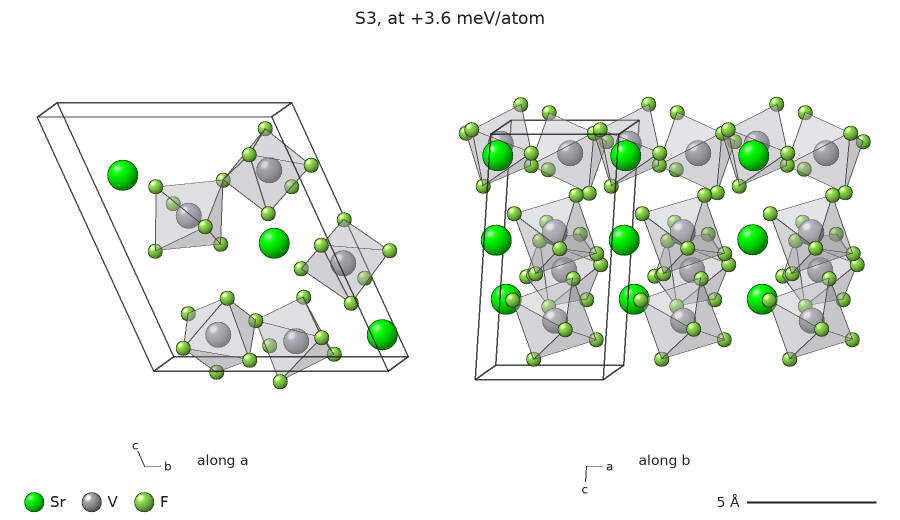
S3, at +3.6 meV/atom, seen along a (left) and along b (right), with its conventional cell outlined. Polyhedra are drawn round V, and the bonds of Sr are left out.

S4, with 34 atoms in the cell that was calculated:
P1; a 5.690, b 8.757, c 10.612, α 108.6, β 94.7, γ 104.7
Sr 0.518 0.765 0.836
Sr 0.301 0.291 0.456
Sr 0.340 0.472 0.093
V 0.920 0.445 0.754
V 0.116 0.061 0.729
V 0.942 0.830 0.175
V 0.733 0.195 0.171
V 0.647 0.709 0.450
F 0.739 0.392 0.864
F 0.552 0.667 0.599
F 0.112 0.679 0.168
F 0.115 0.971 0.335
F 0.275 0.912 0.745
F 0.281 0.219 0.888
F 0.698 0.381 0.142
F 0.919 0.903 0.557
F 0.571 0.053 0.010
F 0.910 0.286 0.340
F 0.473 0.845 0.450
F 0.887 0.655 0.795
F 0.713 0.726 0.273
F 0.748 0.983 0.193
F 0.944 0.217 0.700
F 0.457 0.184 0.252
F 0.205 0.541 0.895
F 0.392 0.514 0.345
F 0.676 0.684 0.033
F 0.030 0.233 0.112
F 0.692 0.373 0.601
F 0.314 0.141 0.630
F 0.084 0.895 0.056
F 0.859 0.595 0.435
F 0.167 0.481 0.653
F 0.862 0.984 0.802
Sr has 7 or 8 F at 2.40–2.78 Å; V has 6 F at 1.72–1.99 Å.
Volume 14.03 Å³/atom. Energy +3.8 meV/atom.
By those neighbours, the Sr polyhedra share corners and edges with one another and form chains; the V polyhedra share corners with one another and form isolated groups. All the bonds between cations and anions together form a three-dimensional network.

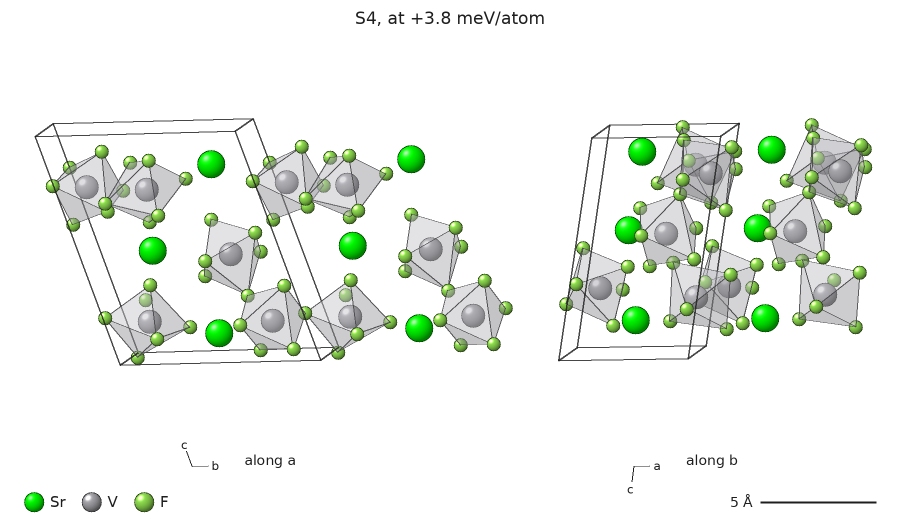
S4, at +3.8 meV/atom, seen along a (left) and along b (right), with its conventional cell outlined. Polyhedra are drawn round V, and the bonds of Sr are left out.

S5, with 34 atoms in the cell that was calculated:
P1; a 5.431, b 9.067, c 10.327, α 107.8, β 91.6, γ 104.1
Sr 0.520 0.792 0.854
Sr 0.426 0.332 0.461
Sr 0.444 0.458 0.072
V 0.974 0.441 0.768
V 0.145 0.059 0.714
V 0.029 0.817 0.161
V 0.827 0.190 0.170
V 0.668 0.707 0.447
F 0.311 0.514 0.864
F 0.542 0.664 0.602
F 0.182 0.656 0.143
F 0.188 0.949 0.312
F 0.343 0.927 0.721
F 0.937 0.206 0.715
F 0.793 0.384 0.168
F 0.933 0.886 0.551
F 0.654 0.088 0.006
F 0.997 0.255 0.338
F 0.473 0.828 0.441
F 0.009 0.653 0.797
F 0.784 0.722 0.273
F 0.841 0.975 0.163
F 0.337 0.213 0.859
F 0.535 0.168 0.257
F 0.853 0.419 0.919
F 0.419 0.523 0.334
F 0.757 0.696 0.028
F 0.137 0.232 0.103
F 0.661 0.398 0.678
F 0.299 0.126 0.586
F 0.225 0.877 0.039
F 0.855 0.571 0.447
F 0.123 0.421 0.614
F 0.917 0.968 0.806
Sr has 8 or 9 F at 2.37–2.84 Å; V has 6 F at 1.70–2.00 Å.
Volume 13.73 Å³/atom. Energy +3.9 meV/atom.
By those neighbours, the Sr polyhedra share corners and edges with one another and form chains; the V polyhedra share corners with one another and form isolated groups. All the bonds between cations and anions together form a three-dimensional network.

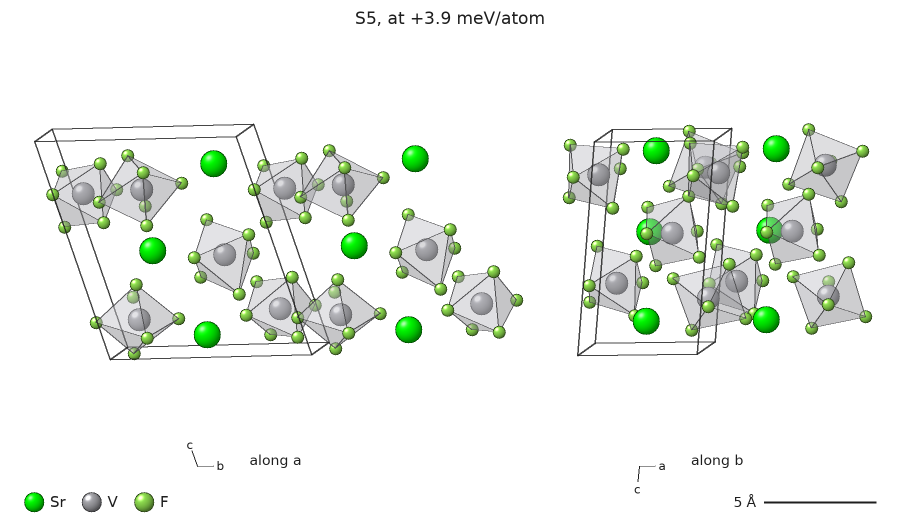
S5, at +3.9 meV/atom, seen along a (left) and along b (right), with its conventional cell outlined. Polyhedra are drawn round V, and the bonds of Sr are left out.

S6, with 34 atoms in the cell that was calculated:
P1; a 5.088, b 9.312, c 11.026, α 112.3, β 92.7, γ 104.1
Sr 0.192 0.134 0.710
Sr 0.069 0.660 0.439
Sr 0.898 0.913 0.090
V 0.546 0.277 0.102
V 0.487 0.414 0.574
V 0.160 0.542 0.046
V 0.628 0.852 0.764
V 0.528 0.995 0.401
F 0.472 0.864 0.904
F 0.294 0.155 0.159
F 0.310 0.936 0.250
F 0.011 0.660 0.982
F 0.795 0.394 0.020
F 0.766 0.067 0.803
F 0.496 0.684 0.079
F 0.942 0.860 0.857
F 0.318 0.855 0.668
F 0.829 0.503 0.559
F 0.074 0.641 0.207
F 0.316 0.422 0.126
F 0.150 0.316 0.583
F 0.728 0.417 0.261
F 0.764 0.147 0.087
F 0.537 0.792 0.377
F 0.362 0.168 0.937
F 0.784 0.807 0.614
F 0.825 0.027 0.319
F 0.723 0.074 0.561
F 0.193 0.405 0.889
F 0.508 0.216 0.439
F 0.205 0.956 0.479
F 0.486 0.616 0.707
F 0.590 0.346 0.700
F 0.351 0.485 0.453
Sr has 8 F at 2.42–2.74 Å; V has 6 F at 1.75–1.97 Å.
Volume 13.62 Å³/atom. Energy +4.1 meV/atom.
By those neighbours, the Sr polyhedra share edges with one another and form isolated groups; the V polyhedra share corners with one another and form isolated groups and chains. All the bonds between cations and anions together form a three-dimensional network.

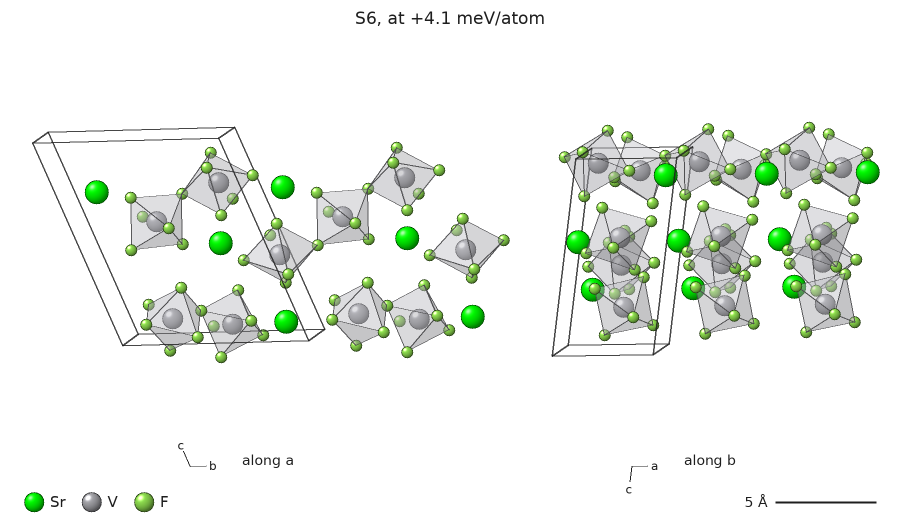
S6, at +4.1 meV/atom, seen along a (left) and along b (right), with its conventional cell outlined. Polyhedra are drawn round V, and the bonds of Sr are left out.

S7, with 34 atoms in the cell that was calculated:
P1; a 5.508, b 9.100, c 10.306, α 107.9, β 92.2, γ 104.3
Sr 0.515 0.781 0.846
Sr 0.392 0.285 0.440
Sr 0.445 0.458 0.074
V 0.983 0.435 0.755
V 0.145 0.053 0.714
V 0.028 0.809 0.156
V 0.824 0.182 0.160
V 0.688 0.700 0.446
F 0.305 0.509 0.867
F 0.582 0.666 0.603
F 0.174 0.649 0.143
F 0.187 0.946 0.309
F 0.334 0.917 0.719
F 0.952 0.203 0.708
F 0.790 0.373 0.154
F 0.932 0.897 0.546
F 0.665 0.077 0.993
F 0.970 0.252 0.336
F 0.479 0.808 0.427
F 0.018 0.646 0.785
F 0.779 0.716 0.262
F 0.851 0.972 0.157
F 0.333 0.204 0.865
F 0.525 0.151 0.234
F 0.834 0.413 0.897
F 0.458 0.504 0.338
F 0.763 0.692 0.018
F 0.141 0.234 0.108
F 0.697 0.386 0.639
F 0.321 0.122 0.594
F 0.228 0.865 0.036
F 0.920 0.599 0.442
F 0.168 0.422 0.614
F 0.915 0.961 0.801
Sr has 6 to 9 F at 2.35–2.89 Å (uncounted ones from 2.87); V has 6 F at 1.72–2.02 Å.
Volume 13.91 Å³/atom. Energy +4.4 meV/atom.
By those neighbours, the Sr polyhedra share corners and edges with one another and form isolated groups; the V polyhedra share corners with one another and form isolated groups. All the bonds between cations and anions together form a three-dimensional network.

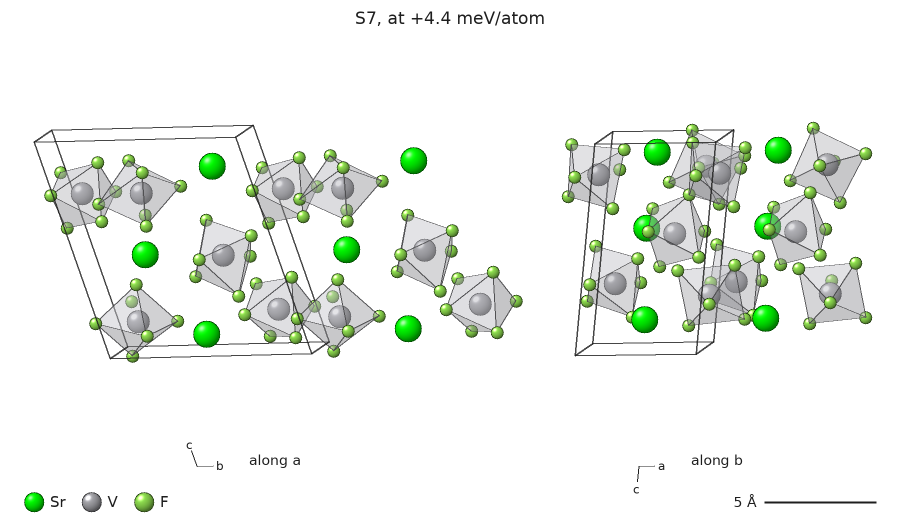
S7, at +4.4 meV/atom, seen along a (left) and along b (right), with its conventional cell outlined. Polyhedra are drawn round V, and the bonds of Sr are left out.

S8, with 34 atoms in the cell that was calculated:
P1; a 5.746, b 8.669, c 10.516, α 107.0, β 96.4, γ 103.4
Sr 0.629 0.778 0.840
Sr 0.387 0.311 0.450
Sr 0.369 0.455 0.068
V 0.998 0.440 0.748
V 0.182 0.051 0.713
V 0.994 0.828 0.171
V 0.785 0.192 0.165
V 0.684 0.701 0.443
F 0.728 0.675 0.039
F 0.329 0.531 0.851
F 0.182 0.683 0.150
F 0.179 0.974 0.320
F 0.951 0.987 0.802
F 0.995 0.203 0.683
F 0.743 0.379 0.134
F 0.970 0.865 0.555
F 0.353 0.909 0.739
F 0.973 0.272 0.330
F 0.539 0.853 0.440
F 0.975 0.653 0.796
F 0.810 0.719 0.284
F 0.785 0.973 0.189
F 0.362 0.218 0.862
F 0.517 0.184 0.246
F 0.930 0.401 0.896
F 0.415 0.528 0.326
F 0.093 0.896 0.041
F 0.074 0.227 0.101
F 0.691 0.376 0.649
F 0.337 0.110 0.593
F 0.621 0.054 0.003
F 0.820 0.537 0.441
F 0.143 0.449 0.608
F 0.561 0.660 0.590
Sr has 7 to 9 F at 2.39–2.83 Å; V has 6 F at 1.72–1.99 Å.
Volume 14.06 Å³/atom. Energy +4.5 meV/atom.
By those neighbours, the Sr polyhedra share corners and edges with one another and form chains; the V polyhedra share corners with one another and form isolated groups. All the bonds between cations and anions together form a three-dimensional network.

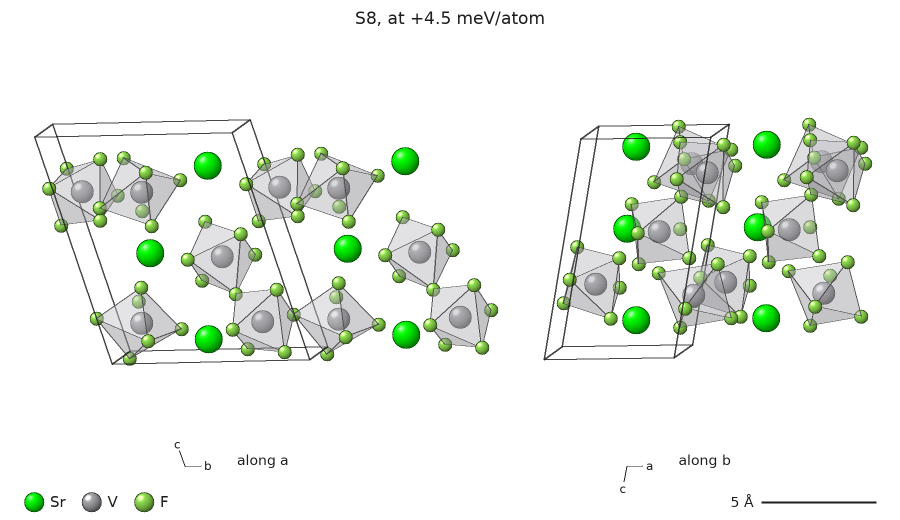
S8, at +4.5 meV/atom, seen along a (left) and along b (right), with its conventional cell outlined. Polyhedra are drawn round V, and the bonds of Sr are left out.

S9, with 34 atoms in the cell that was calculated:
P1; a 5.399, b 9.597, c 10.507, α 64.5, β 78.5, γ 85.5
Sr 0.085 0.737 0.395
Sr 0.037 0.371 0.125
Sr 0.000 0.032 0.865
V 0.616 0.087 0.153
V 0.314 0.663 0.773
V 0.754 0.100 0.488
V 0.445 0.670 0.105
V 0.541 0.384 0.627
F 0.675 0.789 0.966
F 0.925 0.185 0.034
F 0.793 0.295 0.720
F 0.438 0.056 0.539
F 0.324 0.991 0.268
F 0.489 0.717 0.247
F 0.042 0.203 0.383
F 0.197 0.824 0.060
F 0.668 0.510 0.161
F 0.025 0.555 0.870
F 0.832 0.041 0.663
F 0.687 0.167 0.286
F 0.628 0.709 0.729
F 0.460 0.268 0.079
F 0.575 0.038 0.011
F 0.346 0.208 0.740
F 0.802 0.924 0.234
F 0.184 0.542 0.227
F 0.250 0.730 0.595
F 0.287 0.474 0.537
F 0.863 0.921 0.481
F 0.737 0.560 0.515
F 0.658 0.305 0.489
F 0.367 0.586 0.977
F 0.197 0.837 0.789
F 0.422 0.462 0.767
Sr has 7 or 8 F at 2.37–2.72 Å; V has 6 F at 1.71–2.04 Å.
Volume 14.16 Å³/atom. Energy +4.6 meV/atom.
By those neighbours, the Sr polyhedra share corners with one another and form isolated groups; the V polyhedra share corners with one another and form isolated groups. All the bonds between cations and anions together form a three-dimensional network.

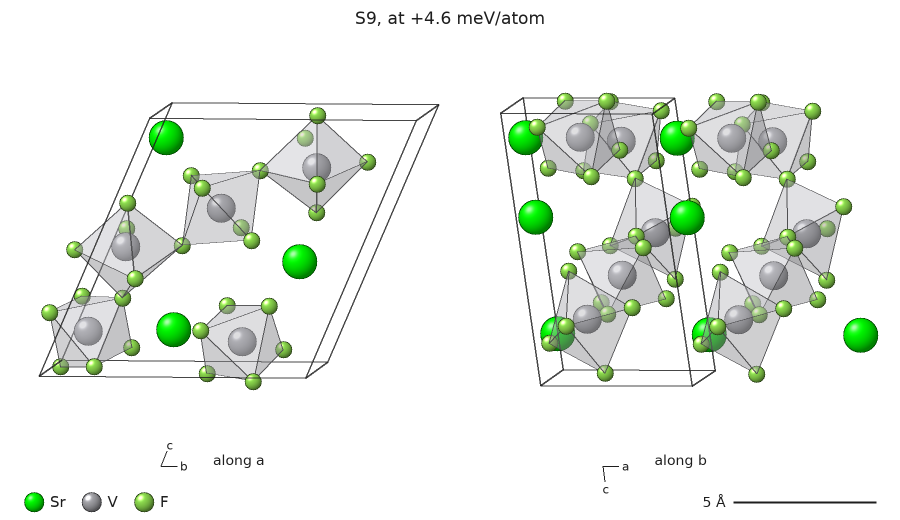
S9, at +4.6 meV/atom, seen along a (left) and along b (right), with its conventional cell outlined. Polyhedra are drawn round V, and the bonds of Sr are left out.

S10, with 34 atoms in the cell that was calculated:
P-1; a 5.123, b 9.519, c 10.396, α 110.3, β 92.2, γ 101.3
Sr 2i 0.934 0.256 0.387
Sr 1c 0.000 0.500 0.000
V 2i 0.561 0.499 0.717
V 2i 0.269 0.865 0.272
V 1d 0.500 0.000 0.000
F 2i 0.672 0.650 0.408
F 2i 0.841 0.619 0.841
F 2i 0.740 0.894 0.945
F 2i 0.392 0.061 0.675
F 2i 0.499 0.650 0.660
F 2i 0.048 0.249 0.821
F 2i 0.173 0.527 0.408
F 2i 0.661 0.458 0.148
F 2i 0.818 0.950 0.679
F 2i 0.643 0.344 0.790
F 2i 0.276 0.878 0.838
F 2i 0.815 0.158 0.568
F 2i 0.655 0.140 0.912
Sr has 7 or 8 F at 2.33–2.66 Å; V has 6 F at 1.73–2.01 Å.
Volume 13.62 Å³/atom. Energy +4.6 meV/atom.
By those neighbours, the Sr polyhedra share edges with one another and form isolated groups; the V polyhedra share corners with one another and form isolated groups. All the bonds between cations and anions together form a three-dimensional network.

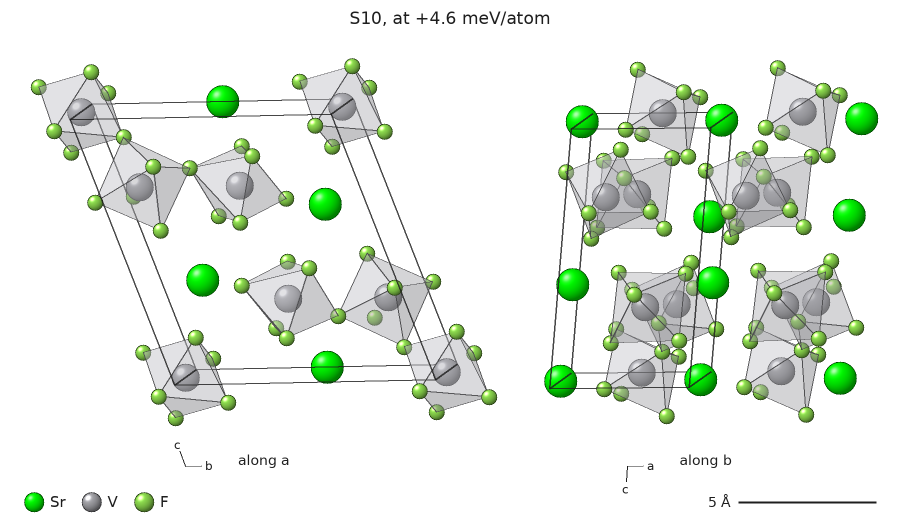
S10, at +4.6 meV/atom, seen along a (left) and along b (right), with its conventional cell outlined. Polyhedra are drawn round V, and the bonds of Sr are left out.

S11, with 34 atoms in the cell that was calculated:
P1; a 5.149, b 9.604, c 10.223, α 110.0, β 91.6, γ 100.4
Sr 0.967 0.626 0.761
Sr 0.015 0.867 0.381
Sr 0.063 0.106 0.001
V 0.577 0.865 0.098
V 0.279 0.228 0.655
V 0.752 0.505 0.107
V 0.453 0.867 0.664
V 0.515 0.366 0.381
F 0.691 0.009 0.785
F 0.864 0.984 0.216
F 0.753 0.258 0.322
F 0.419 0.440 0.053
F 0.517 0.019 0.044
F 0.512 0.714 0.719
F 0.062 0.618 0.201
F 0.196 0.898 0.796
F 0.664 0.819 0.522
F 0.969 0.115 0.561
F 0.840 0.322 0.058
F 0.663 0.714 0.172
F 0.612 0.292 0.709
F 0.368 0.914 0.241
F 0.339 0.724 0.977
F 0.296 0.253 0.217
F 0.834 0.834 0.966
F 0.168 0.749 0.546
F 0.191 0.411 0.704
F 0.276 0.474 0.440
F 0.841 0.528 0.944
F 0.734 0.480 0.544
F 0.671 0.506 0.292
F 0.368 0.019 0.590
F 0.190 0.204 0.818
F 0.360 0.227 0.470
Sr has 7 or 8 F at 2.33–2.70 Å; V has 6 F at 1.72–2.03 Å.
Volume 13.68 Å³/atom. Energy +4.6 meV/atom.
By those neighbours, the Sr polyhedra share edges with one another and form isolated groups; the V polyhedra share corners with one another and form isolated groups. All the bonds between cations and anions together form a three-dimensional network.

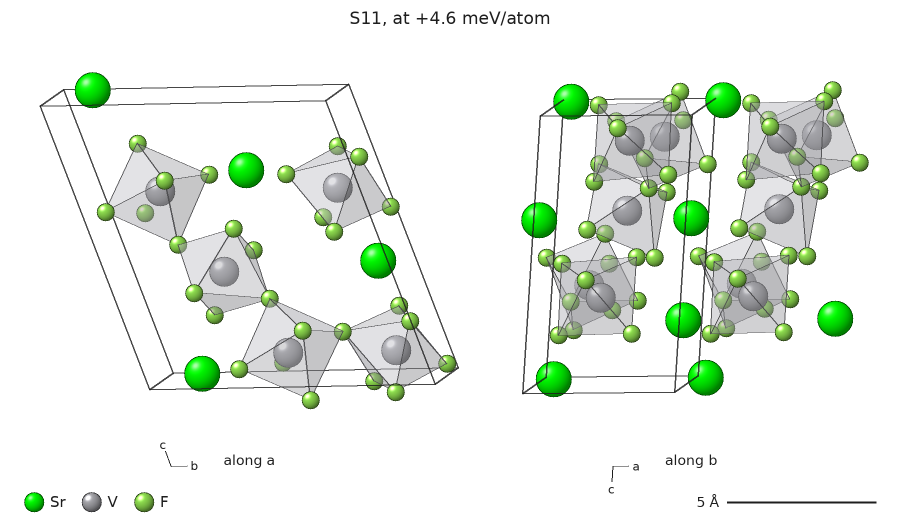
S11, at +4.6 meV/atom, seen along a (left) and along b (right), with its conventional cell outlined. Polyhedra are drawn round V, and the bonds of Sr are left out.

S12, with 34 atoms in the cell that was calculated:
P1; a 5.355, b 9.065, c 10.108, α 74.9, β 88.8, γ 77.0
Sr 0.437 0.779 0.156
Sr 0.538 0.363 0.560
Sr 0.596 0.450 0.935
V 0.058 0.430 0.247
V 0.841 0.064 0.270
V 0.954 0.799 0.850
V 0.175 0.170 0.830
V 0.314 0.740 0.541
F 0.729 0.509 0.151
F 0.494 0.649 0.410
F 0.933 0.601 0.857
F 0.672 0.885 0.760
F 0.635 0.931 0.268
F 0.061 0.213 0.255
F 0.374 0.322 0.806
F 0.091 0.886 0.400
F 0.409 0.032 0.954
F 0.896 0.308 0.715
F 0.511 0.867 0.530
F 0.081 0.629 0.240
F 0.121 0.822 0.677
F 0.994 0.010 0.845
F 0.636 0.212 0.140
F 0.315 0.140 0.675
F 0.208 0.439 0.088
F 0.525 0.587 0.680
F 0.287 0.724 0.933
F 0.008 0.249 0.958
F 0.360 0.361 0.346
F 0.736 0.114 0.420
F 0.818 0.788 0.015
F 0.128 0.596 0.554
F 0.891 0.400 0.403
F 0.047 0.985 0.151
Sr has 8 F at 2.38–2.67 Å; V has 6 F at 1.70–2.03 Å.
Volume 13.57 Å³/atom. Energy +4.8 meV/atom.
By those neighbours, the Sr polyhedra share corners and edges with one another and form chains; the V polyhedra share corners with one another and form isolated groups. All the bonds between cations and anions together form a three-dimensional network.

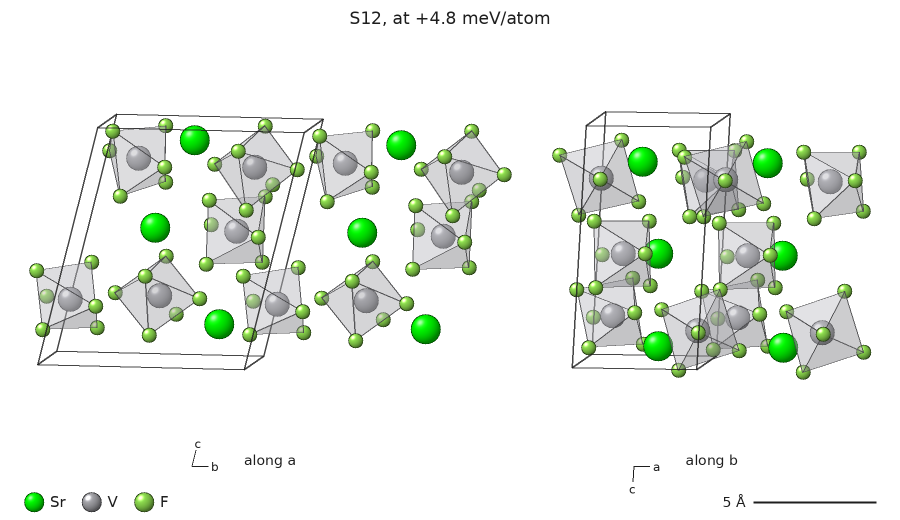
S12, at +4.8 meV/atom, seen along a (left) and along b (right), with its conventional cell outlined. Polyhedra are drawn round V, and the bonds of Sr are left out.

S13, with 34 atoms in the cell that was calculated:
P-1; a 5.320, b 10.131, c 10.497, α 114.9, β 99.1, γ 99.0
Sr 2i 0.170 0.359 0.194
Sr 1f 0.500 0.000 0.500
V 2i 0.844 0.702 0.460
V 2i 0.528 0.270 0.862
V 1d 0.500 0.000 0.000
F 2i 0.013 0.406 0.677
F 2i 0.674 0.824 0.575
F 2i 0.163 0.902 0.931
F 2i 0.753 0.720 0.072
F 2i 0.550 0.544 0.385
F 2i 0.034 0.350 0.403
F 2i 0.258 0.807 0.247
F 2i 0.867 0.136 0.466
F 2i 0.238 0.658 0.965
F 2i 0.710 0.794 0.331
F 2i 0.586 0.831 0.873
F 2i 0.387 0.549 0.132
F 2i 0.536 0.932 0.145
Sr has 8 F at 2.37–2.68 Å; V has 6 F at 1.74–2.04 Å.
Volume 14.43 Å³/atom. Energy +4.8 meV/atom.
By those neighbours, no two Sr share an anion; the V polyhedra share corners with one another and form isolated groups. All the bonds between cations and anions together form a three-dimensional network.

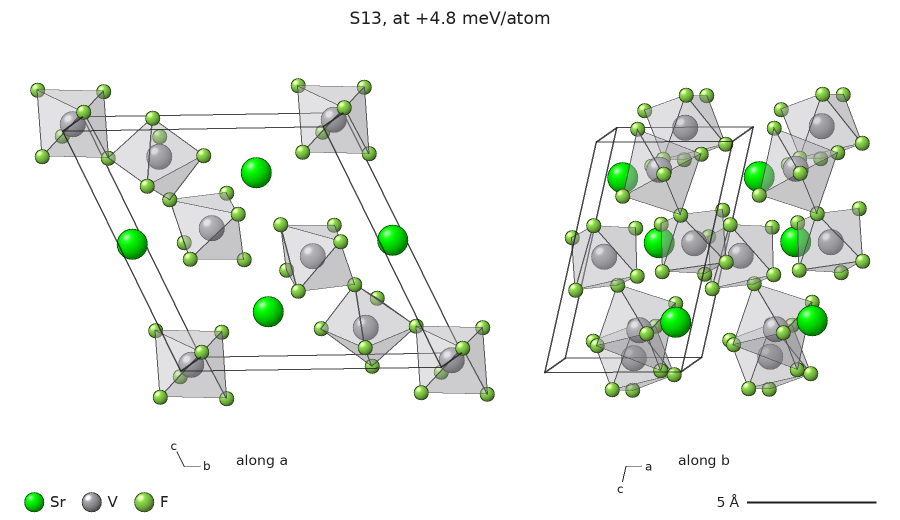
S13, at +4.8 meV/atom, seen along a (left) and along b (right), with its conventional cell outlined. Polyhedra are drawn round V, and the bonds of Sr are left out.

S14, with 34 atoms in the cell that was calculated:
P1; a 5.085, b 10.095, c 10.276, α 111.8, β 90.8, γ 103.7
Sr 0.157 0.225 0.442
Sr 0.881 0.550 0.979
Sr 0.972 0.840 0.525
V 0.519 0.874 0.244
V 0.610 0.190 0.719
V 0.398 0.652 0.721
V 0.734 0.416 0.246
V 0.570 0.035 0.984
F 0.653 0.720 0.165
F 0.487 0.348 0.798
F 0.726 0.738 0.677
F 0.925 0.382 0.371
F 0.231 0.692 0.593
F 0.420 0.324 0.296
F 0.266 0.100 0.603
F 0.210 0.782 0.122
F 0.568 0.647 0.873
F 0.037 0.507 0.183
F 0.919 0.291 0.839
F 0.858 0.964 0.364
F 0.452 0.118 0.860
F 0.687 0.950 0.107
F 0.547 0.415 0.097
F 0.367 0.847 0.852
F 0.284 0.053 0.070
F 0.440 0.047 0.321
F 0.853 0.013 0.895
F 0.074 0.568 0.773
F 0.754 0.244 0.579
F 0.366 0.817 0.380
F 0.715 0.597 0.368
F 0.412 0.470 0.602
F 0.772 0.221 0.115
F 0.688 0.015 0.643
Sr has 7 or 8 F at 2.37–2.61 Å; V has 6 F at 1.72–1.99 Å.
Volume 13.91 Å³/atom. Energy +4.8 meV/atom.
By those neighbours, the Sr polyhedra share edges with one another and form isolated groups; the V polyhedra share corners with one another and form isolated groups. All the bonds between cations and anions together form a three-dimensional network.

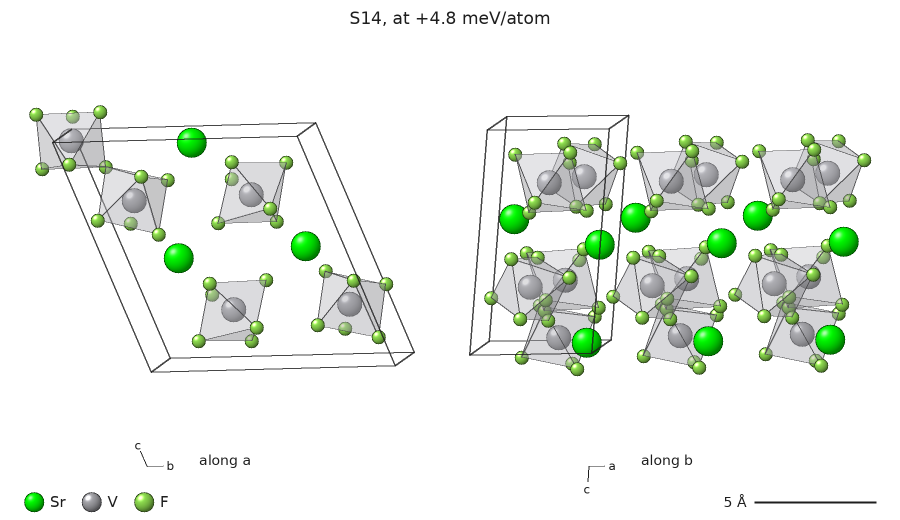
S14, at +4.8 meV/atom, seen along a (left) and along b (right), with its conventional cell outlined. Polyhedra are drawn round V, and the bonds of Sr are left out.

S15, with 34 atoms in the cell that was calculated:
P1; a 5.216, b 8.781, c 11.017, α 68.5, β 83.4, γ 82.0
Sr 0.067 0.266 0.535
Sr 0.918 0.510 0.875
Sr 0.981 0.049 0.162
V 0.335 0.869 0.874
V 0.483 0.349 0.211
V 0.668 0.895 0.551
V 0.523 0.264 0.825
V 0.523 0.661 0.348
F 0.709 0.206 0.964
F 0.578 0.034 0.847
F 0.739 0.809 0.234
F 0.381 0.028 0.499
F 0.206 0.904 0.021
F 0.385 0.299 0.678
F 0.896 0.728 0.636
F 0.215 0.236 0.930
F 0.837 0.327 0.727
F 0.334 0.449 0.064
F 0.866 0.967 0.400
F 0.465 0.818 0.717
F 0.651 0.278 0.354
F 0.591 0.719 0.943
F 0.099 0.728 0.897
F 0.259 0.811 0.291
F 0.148 0.034 0.765
F 0.463 0.479 0.815
F 0.170 0.328 0.305
F 0.298 0.516 0.453
F 0.786 0.045 0.602
F 0.789 0.521 0.419
F 0.532 0.745 0.488
F 0.814 0.356 0.112
F 0.473 0.143 0.205
F 0.508 0.570 0.218
Sr has 8 F at 2.35–2.81 Å (uncounted ones from 2.84); V has 6 F at 1.75–1.99 Å.
Volume 13.64 Å³/atom. Energy +4.9 meV/atom.
By those neighbours, the Sr polyhedra share corners and faces with one another and form isolated groups; the V polyhedra share corners with one another and form isolated groups. All the bonds between cations and anions together form a three-dimensional network.

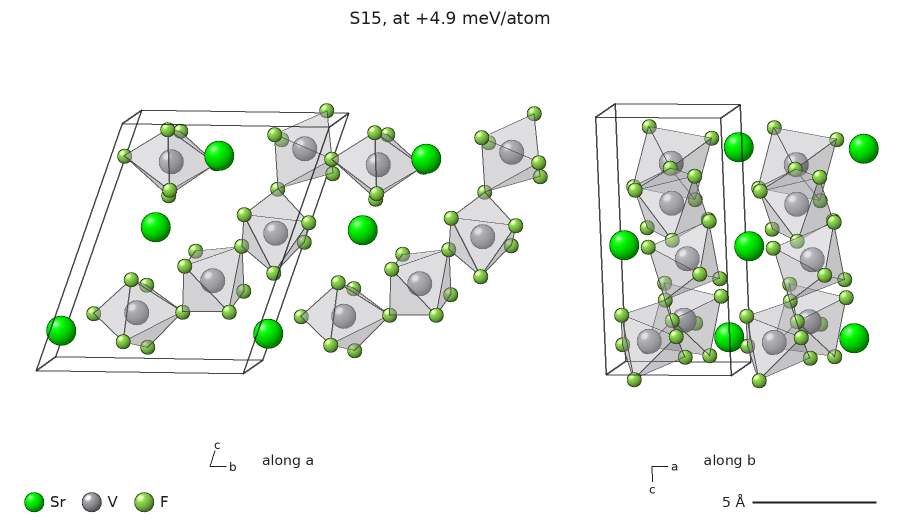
S15, at +4.9 meV/atom, seen along a (left) and along b (right), with its conventional cell outlined. Polyhedra are drawn round V, and the bonds of Sr are left out.

S16, with 34 atoms in the cell that was calculated:
P1; a 5.121, b 10.117, c 11.072, α 116.8, β 90.3, γ 91.5
Sr 0.909 0.648 0.000
Sr 0.808 0.757 0.669
Sr 0.819 0.087 0.319
V 0.520 0.661 0.273
V 0.502 0.385 0.726
V 0.320 0.915 0.996
V 0.319 0.429 0.433
V 0.302 0.995 0.558
F 0.002 0.027 0.494
F 0.017 0.337 0.362
F 0.683 0.396 0.869
F 0.435 0.741 0.989
F 0.289 0.797 0.417
F 0.715 0.532 0.142
F 0.248 0.638 0.165
F 0.681 0.805 0.238
F 0.661 0.564 0.760
F 0.221 0.469 0.823
F 0.458 0.049 0.437
F 0.480 0.256 0.327
F 0.118 0.939 0.670
F 0.172 0.607 0.548
F 0.113 0.917 0.142
F 0.731 0.289 0.603
F 0.738 0.696 0.408
F 0.627 0.511 0.505
F 0.336 0.195 0.694
F 0.283 0.370 0.572
F 0.594 0.953 0.616
F 0.363 0.499 0.301
F 0.171 0.074 0.017
F 0.606 0.006 0.103
F 0.506 0.885 0.846
F 0.042 0.792 0.878
Sr has 7 to 10 F at 2.39–2.85 Å (uncounted ones from 2.92); V has 6 F at 1.71–1.99 Å.
Volume 15.05 Å³/atom. Energy +5.0 meV/atom.
By those neighbours, the Sr polyhedra share corners and edges with one another and form chains; the V polyhedra share corners with one another and form isolated groups and chains. All the bonds between cations and anions together form a three-dimensional network.

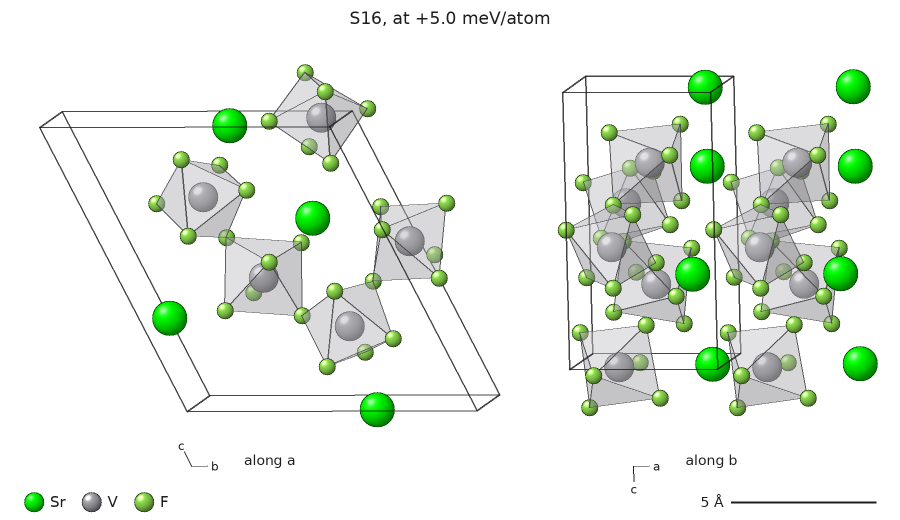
S16, at +5.0 meV/atom, seen along a (left) and along b (right), with its conventional cell outlined. Polyhedra are drawn round V, and the bonds of Sr are left out.

S17, with 34 atoms in the cell that was calculated:
P1; a 5.141, b 9.304, c 11.114, α 112.0, β 94.2, γ 104.2
Sr 0.149 0.140 0.722
Sr 0.032 0.659 0.452
Sr 0.855 0.914 0.106
V 0.520 0.272 0.108
V 0.464 0.413 0.585
V 0.128 0.540 0.060
V 0.635 0.849 0.777
V 0.493 0.994 0.415
F 0.485 0.867 0.923
F 0.279 0.137 0.157
F 0.257 0.932 0.269
F 0.986 0.668 0.005
F 0.758 0.398 0.032
F 0.755 0.067 0.823
F 0.058 0.631 0.222
F 0.934 0.850 0.866
F 0.334 0.836 0.676
F 0.802 0.500 0.570
F 0.466 0.680 0.098
F 0.274 0.406 0.127
F 0.126 0.322 0.595
F 0.684 0.417 0.269
F 0.760 0.160 0.105
F 0.507 0.794 0.396
F 0.342 0.162 0.941
F 0.820 0.828 0.633
F 0.776 0.025 0.330
F 0.703 0.081 0.574
F 0.150 0.409 0.901
F 0.468 0.215 0.450
F 0.186 0.959 0.499
F 0.487 0.616 0.722
F 0.563 0.341 0.710
F 0.325 0.490 0.469
Sr has 8 F at 2.42–2.73 Å; V has 6 F at 1.77–1.98 Å.
Volume 13.82 Å³/atom. Energy +5.1 meV/atom.
By those neighbours, the Sr polyhedra share edges with one another and form isolated groups; the V polyhedra share corners with one another and form isolated groups and chains. All the bonds between cations and anions together form a three-dimensional network.

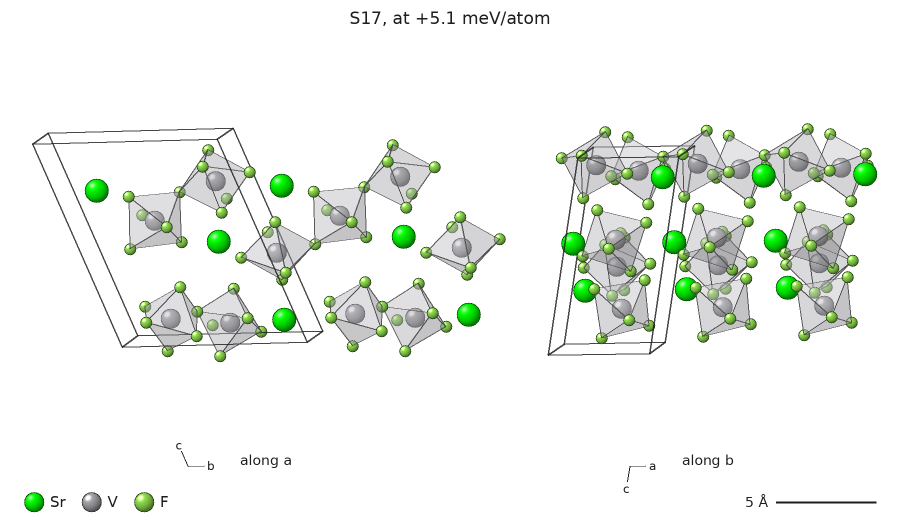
S17, at +5.1 meV/atom, seen along a (left) and along b (right), with its conventional cell outlined. Polyhedra are drawn round V, and the bonds of Sr are left out.

S18, with 34 atoms in the cell that was calculated:
P1; a 5.228, b 8.814, c 11.036, α 68.1, β 83.9, γ 81.8
Sr 0.044 0.284 0.516
Sr 0.899 0.527 0.862
Sr 0.972 0.063 0.148
V 0.315 0.887 0.857
V 0.488 0.366 0.198
V 0.651 0.911 0.535
V 0.494 0.283 0.812
V 0.517 0.677 0.332
F 0.698 0.223 0.947
F 0.548 0.057 0.828
F 0.233 0.813 0.279
F 0.369 0.049 0.479
F 0.188 0.920 0.004
F 0.307 0.328 0.679
F 0.872 0.741 0.624
F 0.198 0.254 0.927
F 0.787 0.340 0.702
F 0.341 0.469 0.050
F 0.855 0.979 0.387
F 0.442 0.839 0.699
F 0.664 0.295 0.341
F 0.579 0.742 0.925
F 0.088 0.741 0.882
F 0.516 0.587 0.202
F 0.120 0.050 0.749
F 0.449 0.497 0.804
F 0.177 0.349 0.290
F 0.804 0.554 0.397
F 0.770 0.059 0.588
F 0.513 0.764 0.471
F 0.324 0.516 0.440
F 0.816 0.369 0.099
F 0.475 0.161 0.193
F 0.707 0.838 0.215
Sr has 7 or 8 F at 2.35–2.80 Å (uncounted ones from 2.88); V has 6 F at 1.74–1.99 Å.
Volume 13.71 Å³/atom. Energy +5.1 meV/atom.
By those neighbours, the Sr polyhedra share faces with one another and form isolated groups; the V polyhedra share corners with one another and form isolated groups. All the bonds between cations and anions together form a three-dimensional network.

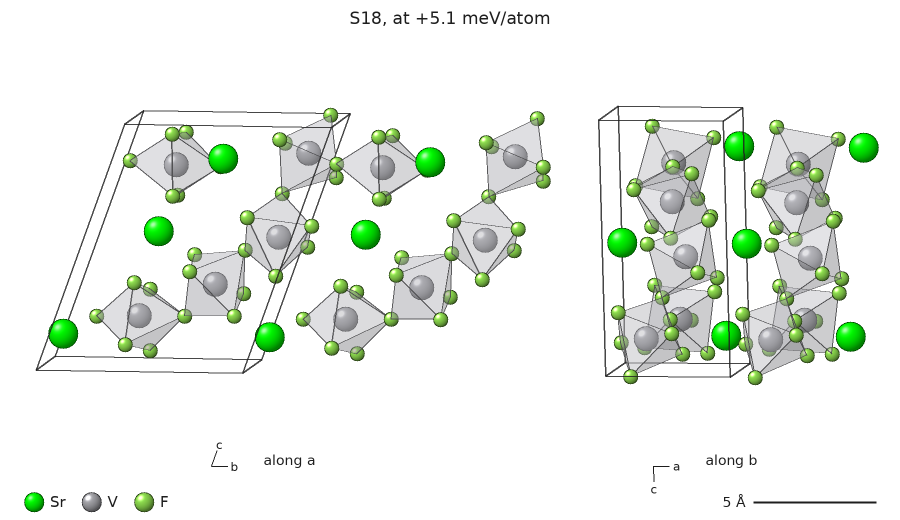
S18, at +5.1 meV/atom, seen along a (left) and along b (right), with its conventional cell outlined. Polyhedra are drawn round V, and the bonds of Sr are left out.

S19, with 34 atoms in the cell that was calculated:
P1; a 5.326, b 10.078, c 10.518, α 115.1, β 98.6, γ 99.0
Sr 0.669 0.858 0.696
Sr 0.986 0.504 0.989
Sr 0.345 0.139 0.308
V 0.336 0.206 0.960
V 0.032 0.767 0.360
V 0.978 0.226 0.635
V 0.653 0.798 0.039
V 0.004 0.498 0.499
F 0.470 0.904 0.165
F 0.633 0.361 0.026
F 0.669 0.399 0.434
F 0.261 0.220 0.571
F 0.033 0.053 0.893
F 0.521 0.849 0.903
F 0.754 0.300 0.741
F 0.928 0.954 0.126
F 0.842 0.686 0.917
F 0.237 0.685 0.245
F 0.748 0.151 0.462
F 0.208 0.297 0.829
F 0.751 0.777 0.426
F 0.176 0.337 0.074
F 0.465 0.089 0.820
F 0.090 0.327 0.372
F 0.455 0.156 0.098
F 0.396 0.628 0.967
F 0.269 0.835 0.529
F 0.340 0.595 0.568
F 0.899 0.046 0.633
F 0.918 0.669 0.625
F 0.037 0.431 0.645
F 0.794 0.709 0.168
F 0.119 0.949 0.369
F 0.967 0.563 0.354
Sr has 8 F at 2.37–2.73 Å; V has 6 F at 1.74–2.04 Å.
Volume 14.41 Å³/atom. Energy +5.2 meV/atom.
By those neighbours, no two Sr share an anion; the V polyhedra share corners with one another and form isolated groups. All the bonds between cations and anions together form a three-dimensional network.

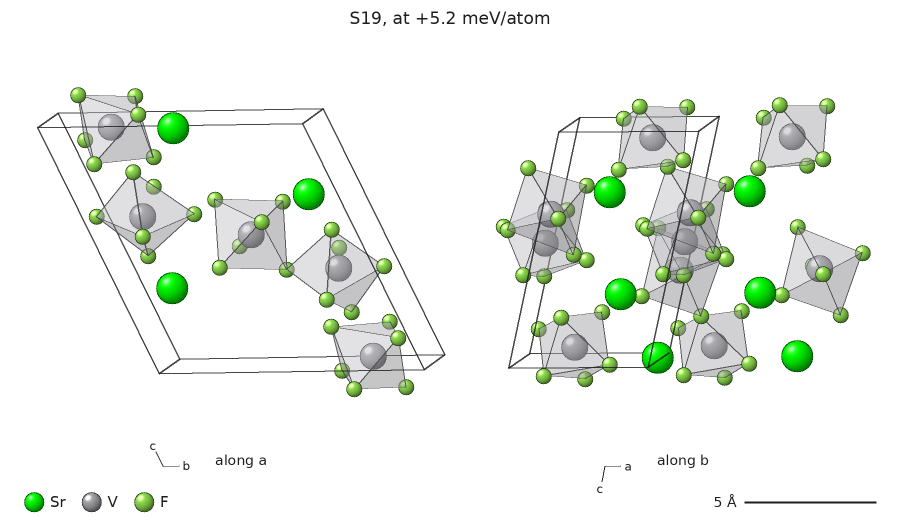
S19, at +5.2 meV/atom, seen along a (left) and along b (right), with its conventional cell outlined. Polyhedra are drawn round V, and the bonds of Sr are left out.

S20, with 34 atoms in the cell that was calculated:
P-1; a 5.364, b 9.732, c 10.069, α 66.4, β 80.4, γ 87.5
Sr 2i 0.018 0.358 0.248
Sr 1a 0.000 0.000 0.000
V 2i 0.571 0.714 0.011
V 2i 0.276 0.283 0.642
V 1f 0.500 0.000 0.500
F 2i 0.668 0.400 0.855
F 2i 0.810 0.563 0.056
F 2i 0.741 0.911 0.602
F 2i 0.411 0.665 0.406
F 2i 0.472 0.333 0.140
F 2i 0.014 0.820 0.257
F 2i 0.631 0.124 0.052
F 2i 0.803 0.657 0.539
F 2i 0.653 0.793 0.149
F 2i 0.289 0.833 0.609
F 2i 0.849 0.831 0.893
F 2i 0.834 0.547 0.337
F 2i 0.621 0.912 0.363
Sr has 8 F at 2.36–2.83 Å (uncounted ones from 2.83); V has 6 F at 1.71–2.03 Å.
Volume 13.96 Å³/atom. Energy +5.3 meV/atom.

S21, with 34 atoms in the cell that was calculated:
P-1; a 5.409, b 9.681, c 10.222, α 65.4, β 79.7, γ 86.4
Sr 2i 0.027 0.354 0.255
Sr 1a 0.000 0.000 0.000
V 2i 0.576 0.711 0.018
V 2i 0.277 0.283 0.641
V 1f 0.500 0.000 0.500
F 2i 0.624 0.124 0.048
F 2i 0.854 0.828 0.898
F 2i 0.744 0.909 0.599
F 2i 0.411 0.668 0.406
F 2i 0.334 0.600 0.151
F 2i 0.463 0.336 0.130
F 2i 0.011 0.820 0.258
F 2i 0.797 0.655 0.538
F 2i 0.657 0.793 0.151
F 2i 0.296 0.830 0.611
F 2i 0.810 0.555 0.068
F 2i 0.835 0.545 0.341
F 2i 0.619 0.915 0.363
Sr has 8 F at 2.37–2.78 Å; V has 6 F at 1.71–2.03 Å.
Volume 14.08 Å³/atom. Energy +5.3 meV/atom.

S22, with 34 atoms in the cell that was calculated:
P-1; a 5.382, b 9.499, c 10.593, α 65.1, β 78.4, γ 85.8
Sr 2i 0.552 0.348 0.268
Sr 1d 0.500 0.000 0.000
V 2i 0.087 0.707 0.025
V 2i 0.778 0.282 0.644
V 1b 0.000 0.000 0.500
F 2i 0.192 0.401 0.853
F 2i 0.384 0.817 0.902
F 2i 0.256 0.915 0.588
F 2i 0.905 0.674 0.404
F 2i 0.035 0.662 0.883
F 2i 0.511 0.824 0.254
F 2i 0.706 0.450 0.908
F 2i 0.190 0.180 0.389
F 2i 0.295 0.658 0.529
F 2i 0.161 0.788 0.156
F 2i 0.912 0.884 0.961
F 2i 0.330 0.539 0.347
F 2i 0.124 0.923 0.360
Sr has 8 F at 2.39–2.80 Å; V has 6 F at 1.71–2.03 Å.
Volume 14.14 Å³/atom. Energy +5.4 meV/atom.

S23, with 34 atoms in the cell that was calculated:
P1; a 5.259, b 8.838, c 11.032, α 68.1, β 83.4, γ 81.5
Sr 0.048 0.265 0.533
Sr 0.891 0.512 0.875
Sr 0.981 0.050 0.161
V 0.320 0.868 0.872
V 0.512 0.351 0.215
V 0.665 0.895 0.551
V 0.502 0.265 0.825
V 0.526 0.664 0.351
F 0.688 0.209 0.965
F 0.553 0.037 0.848
F 0.264 0.821 0.276
F 0.385 0.035 0.500
F 0.174 0.906 0.015
F 0.351 0.305 0.681
F 0.886 0.723 0.637
F 0.197 0.240 0.932
F 0.811 0.320 0.726
F 0.370 0.449 0.066
F 0.867 0.961 0.403
F 0.463 0.817 0.718
F 0.688 0.277 0.357
F 0.582 0.726 0.945
F 0.100 0.721 0.894
F 0.528 0.569 0.221
F 0.136 0.032 0.760
F 0.448 0.480 0.813
F 0.202 0.336 0.308
F 0.796 0.519 0.432
F 0.787 0.038 0.606
F 0.518 0.754 0.486
F 0.308 0.527 0.448
F 0.839 0.355 0.114
F 0.503 0.145 0.213
F 0.743 0.800 0.245
Sr has 7 to 9 F at 2.36–2.82 Å (uncounted ones from 2.86); V has 6 F at 1.74–1.99 Å.
Volume 13.81 Å³/atom. Energy +5.5 meV/atom.

S24, with 34 atoms in the cell that was calculated:
P1; a 5.086, b 9.233, c 10.938, α 109.2, β 92.3, γ 104.1
Sr 0.131 0.132 0.739
Sr 0.042 0.655 0.449
Sr 0.889 0.921 0.097
V 0.543 0.283 0.116
V 0.479 0.411 0.599
V 0.155 0.551 0.061
V 0.589 0.835 0.767
V 0.485 0.999 0.416
F 0.470 0.853 0.919
F 0.303 0.148 0.172
F 0.197 0.939 0.295
F 0.059 0.638 0.218
F 0.782 0.411 0.035
F 0.622 0.041 0.776
F 0.301 0.424 0.143
F 0.941 0.913 0.863
F 0.252 0.775 0.675
F 0.810 0.480 0.561
F 0.490 0.690 0.095
F 0.186 0.418 0.908
F 0.143 0.343 0.632
F 0.716 0.410 0.273
F 0.768 0.156 0.085
F 0.506 0.796 0.387
F 0.351 0.187 0.958
F 0.757 0.803 0.622
F 0.712 0.030 0.298
F 0.750 0.076 0.547
F 0.017 0.677 0.996
F 0.441 0.216 0.459
F 0.222 0.961 0.530
F 0.551 0.611 0.741
F 0.574 0.317 0.712
F 0.344 0.499 0.487
Sr has 8 or 9 F at 2.41–2.88 Å; V has 6 F at 1.76–1.97 Å.
Volume 13.71 Å³/atom. Energy +5.6 meV/atom.

S25, with 34 atoms in the cell that was calculated:
P1; a 5.257, b 9.091, c 10.568, α 70.9, β 88.6, γ 76.7
Sr 0.390 0.007 0.138
Sr 0.297 0.186 0.543
Sr 0.483 0.671 0.932
V 0.777 0.275 0.270
V 0.966 0.659 0.246
V 0.087 0.403 0.788
V 0.923 0.008 0.832
V 0.668 0.759 0.538
F 0.681 0.415 0.109
F 0.698 0.753 0.349
F 0.203 0.558 0.824
F 0.350 0.353 0.690
F 0.057 0.851 0.193
F 0.169 0.600 0.123
F 0.889 0.805 0.899
F 0.944 0.837 0.508
F 0.760 0.071 0.960
F 0.634 0.063 0.721
F 0.917 0.547 0.619
F 0.690 0.113 0.232
F 0.617 0.769 0.706
F 0.975 0.227 0.745
F 0.865 0.456 0.307
F 0.131 0.964 0.706
F 0.111 0.202 0.227
F 0.441 0.647 0.547
F 0.779 0.442 0.856
F 0.246 0.941 0.940
F 0.452 0.325 0.336
F 0.172 0.579 0.386
F 0.238 0.257 0.946
F 0.444 0.958 0.464
F 0.883 0.173 0.445
F 0.671 0.736 0.127
Sr has 7 or 8 F at 2.38–2.83 Å; V has 6 F at 1.70–2.02 Å.
Volume 13.64 Å³/atom. Energy +5.9 meV/atom.

S26, with 34 atoms in the cell that was calculated:
P1; a 5.109, b 9.330, c 10.992, α 112.6, β 92.4, γ 104.1
Sr 0.165 0.135 0.718
Sr 0.052 0.664 0.452
Sr 0.883 0.917 0.102
V 0.530 0.281 0.112
V 0.475 0.417 0.584
V 0.146 0.546 0.057
V 0.610 0.856 0.775
V 0.506 0.996 0.411
F 0.454 0.869 0.916
F 0.277 0.160 0.169
F 0.294 0.940 0.260
F 0.996 0.664 0.994
F 0.783 0.397 0.031
F 0.754 0.071 0.818
F 0.059 0.644 0.219
F 0.920 0.859 0.866
F 0.305 0.863 0.679
F 0.822 0.512 0.566
F 0.480 0.689 0.090
F 0.303 0.427 0.137
F 0.136 0.311 0.603
F 0.709 0.422 0.271
F 0.747 0.151 0.099
F 0.516 0.794 0.390
F 0.349 0.174 0.946
F 0.770 0.816 0.625
F 0.805 0.027 0.331
F 0.683 0.079 0.576
F 0.183 0.409 0.900
F 0.493 0.219 0.450
F 0.177 0.956 0.486
F 0.460 0.622 0.713
F 0.594 0.368 0.712
F 0.334 0.477 0.464
Sr has 8 or 9 F at 2.37–2.92 Å; V has 6 F at 1.75–1.98 Å.
Volume 13.64 Å³/atom. Energy +6.0 meV/atom.

S27, with 34 atoms in the cell that was calculated:
P-1; a 5.741, b 8.119, c 11.465, α 87.7, β 81.7, γ 69.7
Sr 2i 0.747 0.246 0.992
Sr 1b 0.000 0.000 0.500
V 2i 0.571 0.996 0.226
V 2i 0.813 0.505 0.215
V 1g 0.000 0.500 0.500
F 2i 0.894 0.307 0.529
F 2i 0.960 0.426 0.881
F 2i 0.406 0.936 0.123
F 2i 0.971 0.541 0.667
F 2i 0.583 0.469 0.313
F 2i 0.677 0.750 0.266
F 2i 0.955 0.282 0.157
F 2i 0.153 0.043 0.898
F 2i 0.527 0.780 0.824
F 2i 0.308 0.358 0.498
F 2i 0.307 0.036 0.344
F 2i 0.390 0.452 0.907
F 2i 0.768 0.019 0.326
Sr has 6 or 8 F at 2.38–2.57 Å; V has 6 F at 1.70–1.95 Å.
Volume 14.59 Å³/atom. Energy +6.3 meV/atom.

S33, with 34 atoms in the cell that was calculated:
P1; a 5.375, b 8.976, c 10.476, α 108.8, β 91.5, γ 102.5
Sr 0.357 0.812 0.866
Sr 0.166 0.302 0.468
Sr 0.240 0.465 0.077
V 0.782 0.471 0.767
V 0.951 0.074 0.717
V 0.827 0.822 0.176
V 0.615 0.200 0.178
V 0.498 0.720 0.462
F 0.643 0.414 0.898
F 0.414 0.701 0.623
F 0.979 0.660 0.168
F 0.979 0.969 0.324
F 0.095 0.920 0.742
F 0.122 0.226 0.871
F 0.591 0.397 0.173
F 0.745 0.925 0.552
F 0.441 0.104 0.010
F 0.759 0.276 0.359
F 0.277 0.831 0.450
F 0.758 0.679 0.819
F 0.572 0.736 0.279
F 0.639 0.985 0.164
F 0.809 0.244 0.685
F 0.320 0.173 0.252
F 0.105 0.546 0.881
F 0.273 0.520 0.366
F 0.565 0.699 0.042
F 0.926 0.238 0.122
F 0.487 0.414 0.656
F 0.177 0.123 0.608
F 0.034 0.874 0.057
F 0.753 0.628 0.451
F 0.978 0.497 0.636
F 0.680 0.019 0.798
Sr has 7 or 8 F at 2.37–2.86 Å (uncounted ones from 2.90); V has 6 F at 1.72–2.00 Å.
Volume 13.67 Å³/atom. Energy +6.8 meV/atom.
By those neighbours, the Sr polyhedra share edges with one another and form isolated groups; the V polyhedra share corners with one another and form isolated groups. All the bonds between cations and anions together form a three-dimensional network.

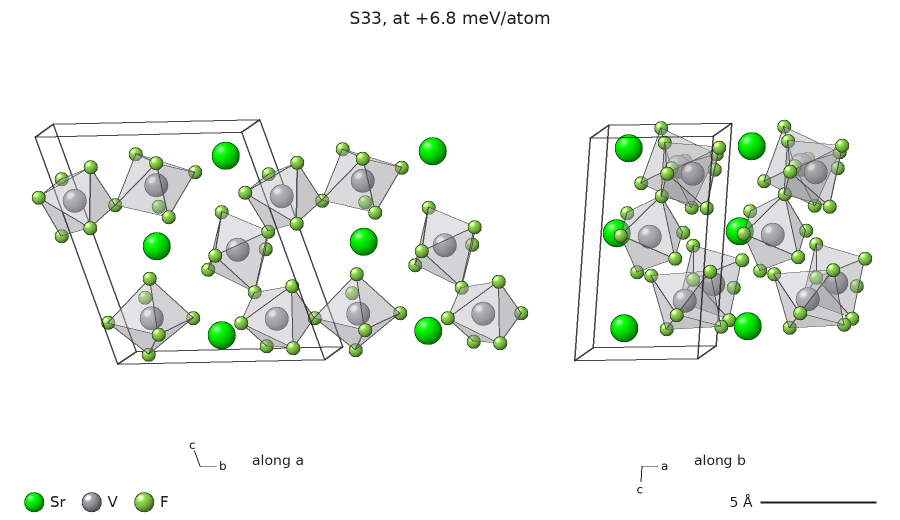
S33, at +6.8 meV/atom, seen along a (left) and along b (right), with its conventional cell outlined. Polyhedra are drawn round V, and the bonds of Sr are left out.

The lowest state's formation energy from the elements is -3.250 eV per atom. It lies at +0.6 meV/atom against the lowest mixture of the competing phases that were tried. At 0 K in this potential, Sr3V5F26 is unstable against decomposition into VF4 and SrVF6. In this potential, at 100, 200, 300 and 450 K Sr3V5F26 is within 5 meV/atom of SrVF6 and VF4, which is taken as too close to call; at 600 K it is within 5 meV/atom of SrVF6 and VF4 gas, which is taken as too close to call; at 750 K it is unstable, and would split into SrVF6 and VF4 gas; at 900 K it is unstable, and would split into SrF2 and VF4 gas.
